# Molecular dynamics: survival, melting and thermal motion: AcV9Sn2, polymorph F1

AcV9Sn2 is treated as an alloy, with no charges.

Classical molecular dynamics in the open learned potential PET-OMat (pet-omat-s v1.0.0), which learned PBE and PBE+U, by velocity Verlet with stochastic rescaling of the velocities and of the cell, which sample the constant-temperature, constant-pressure ensemble. It asks whether the structure survives heat, where it melts, and how its atoms move. The nuclei are classical, which overstates the heat capacity and the expansion of light or stiffly bound atoms near room temperature, and understates their motion. The potential has no explicit electrons or spins. The runs last tens of picoseconds in small boxes, so surviving them shows that nothing happens quickly, and says nothing of slow decomposition. PET-OMat has no spin–orbit coupling, and no bar covers that. The atomic mass is taken as 227 for Ac, and the heat and damage of radioactive decay are left out.

Polymorph F1 has several orderings. Only F1-1 was run, and it stands for orderings that have 86% of the weight at 300 K. No run is long enough for the orderings to come to equilibrium, so each keeps the one that it began with unless atoms are seen to move.

## The box

Relaxed again in the learned potential PET-OMat, the cell has 12 atoms, with a = 4.371, b = 4.371 and c = 13.123 Å, α = 90.0°, β = 90.0° and γ = 120.0°. Its volume is 18.097 Å³ per atom, 0.2% more than in r²SCAN+rVV10. This is the smallest cell with its shortest edges, and all directions below refer to it.

| Atom | Element | x | y | z |
| --- | --- | --- | --- | --- |
| 1 | V | 0.3334 | 0.6665 | 0.2632 |
| 2 | V | 0.3334 | 0.6667 | 0.6220 |
| 3 | V | 0.3332 | 0.6666 | 0.4371 |
| 4 | V | 0.6666 | 0.3334 | 0.5629 |
| 5 | V | 0.6667 | 0.3331 | 0.3781 |
| 6 | V | 0.6664 | 0.3332 | 0.7368 |
| 7 | V | 0.0002 | 0.0002 | 0.5000 |
| 8 | V | 0.0000 | 0.9999 | 0.3052 |
| 9 | V | 0.0002 | 0.0002 | 0.6949 |
| 10 | Sn | 0.3334 | 0.6667 | 0.8294 |
| 11 | Sn | 0.6666 | 0.3334 | 0.1706 |
| 12 | Ac | 0.9999 | 0.0000 | 0.9997 |

It was repeated 3×3×1 times, which gives 108 atoms and a box 11.4 Å wide at its narrowest. The time step was 3 fs, set by the lightest atom.

## Heating until it flows

Three independent runs began at 100 K and were heated at 20 K/ps at zero pressure, with the cell free to change size and shape. The first run's table has every element. Each row is a mean over 2 ps. An element's order is the projection of its 20 strongest Bragg amplitudes on those of the crystal at rest, Re Σ F(hkl) F₀(hkl)* / Σ |F₀(hkl)|². Vibration lowers it gently, and melting takes it to 0. Its move is the mean squared shift, in Å², of its atoms' mean positions since two rows before. The order counts as lost from where its mean over the atoms stays under 0.25, which sliding layers or turning groups can bring about too. The box flows from where every element's move stays over 1.5 Å².

| T (K) | Enthalpy (meV/atom) | V (Å³/atom) | V order | Sn order | Ac order | Mean order | V move | Sn move | Ac move |
| --- | --- | --- | --- | --- | --- | --- | --- | --- | --- |
| 120 | 0.0 | 18.180 | 0.99 | 0.99 | 1.00 | 0.99 | 0.00 | 0.00 | 0.00 |
| 160 | 7.5 | 18.177 | 0.99 | 0.99 | 0.99 | 0.99 | 0.00 | 0.00 | 0.00 |
| 199 | 18.9 | 18.227 | 0.98 | 0.98 | 0.99 | 0.98 | 0.00 | 0.00 | 0.00 |
| 239 | 29.3 | 18.239 | 0.98 | 0.99 | 0.99 | 0.98 | 0.00 | 0.00 | 0.00 |
| 279 | 37.9 | 18.228 | 0.98 | 0.98 | 0.99 | 0.98 | 0.00 | 0.00 | 0.00 |
| 319 | 49.3 | 18.249 | 0.97 | 0.98 | 0.99 | 0.98 | 0.00 | 0.00 | 0.00 |
| 358 | 64.9 | 18.253 | 0.97 | 0.98 | 0.99 | 0.97 | 0.00 | 0.00 | 0.00 |
| 398 | 73.7 | 18.284 | 0.97 | 0.97 | 0.99 | 0.97 | 0.00 | 0.00 | 0.00 |
| 438 | 83.6 | 18.321 | 0.96 | 0.97 | 0.98 | 0.96 | 0.00 | 0.00 | 0.00 |
| 478 | 99.1 | 18.352 | 0.95 | 0.97 | 0.98 | 0.96 | 0.00 | 0.00 | 0.00 |
| 518 | 99.7 | 18.471 | 0.95 | 0.96 | 0.98 | 0.96 | 0.00 | 0.00 | 0.00 |
| 557 | 112.0 | 18.404 | 0.95 | 0.96 | 0.98 | 0.96 | 0.00 | 0.00 | 0.00 |
| 597 | 123.0 | 18.490 | 0.95 | 0.96 | 0.98 | 0.95 | 0.00 | 0.00 | 0.00 |
| 637 | 131.3 | 18.495 | 0.94 | 0.95 | 0.97 | 0.94 | 0.00 | 0.00 | 0.00 |
| 677 | 153.2 | 18.444 | 0.94 | 0.93 | 0.96 | 0.94 | 0.00 | 0.00 | 0.00 |
| 716 | 153.4 | 18.487 | 0.94 | 0.95 | 0.97 | 0.94 | 0.00 | 0.00 | 0.00 |
| 756 | 170.8 | 18.487 | 0.93 | 0.94 | 0.96 | 0.94 | 0.00 | 0.00 | 0.00 |
| 796 | 173.5 | 18.482 | 0.93 | 0.92 | 0.96 | 0.93 | 0.00 | 0.00 | 0.00 |
| 836 | 177.6 | 18.529 | 0.92 | 0.94 | 0.97 | 0.93 | 0.00 | 0.00 | 0.00 |
| 876 | 200.6 | 18.606 | 0.92 | 0.94 | 0.97 | 0.93 | 0.00 | 0.00 | 0.00 |
| 915 | 220.4 | 18.627 | 0.91 | 0.93 | 0.96 | 0.92 | 0.00 | 0.00 | 0.00 |
| 955 | 213.0 | 18.645 | 0.91 | 0.94 | 0.96 | 0.92 | 0.00 | 0.00 | 0.00 |
| 995 | 225.5 | 18.609 | 0.90 | 0.92 | 0.96 | 0.91 | 0.00 | 0.00 | 0.00 |
| 1035 | 246.0 | 18.646 | 0.90 | 0.92 | 0.96 | 0.91 | 0.00 | 0.00 | 0.00 |
| 1074 | 256.8 | 18.714 | 0.90 | 0.90 | 0.95 | 0.90 | 0.00 | 0.00 | 0.00 |
| 1114 | 268.4 | 18.801 | 0.89 | 0.89 | 0.94 | 0.90 | 0.00 | 0.00 | 0.00 |
| 1154 | 278.9 | 18.642 | 0.88 | 0.90 | 0.95 | 0.89 | 0.00 | 0.00 | 0.00 |
| 1194 | 284.3 | 18.826 | 0.89 | 0.90 | 0.96 | 0.89 | 0.00 | 0.00 | 0.01 |
| 1234 | 312.9 | 18.776 | 0.87 | 0.89 | 0.94 | 0.88 | 0.00 | 0.00 | 0.01 |
| 1273 | 321.2 | 18.831 | 0.86 | 0.87 | 0.93 | 0.87 | 0.00 | 0.00 | 0.01 |
| 1313 | 318.0 | 18.855 | 0.86 | 0.87 | 0.93 | 0.87 | 0.00 | 0.01 | 0.01 |
| 1353 | 333.4 | 18.802 | 0.86 | 0.89 | 0.94 | 0.87 | 0.00 | 0.00 | 0.01 |
| 1393 | 358.0 | 18.913 | 0.86 | 0.87 | 0.94 | 0.87 | 0.00 | 0.01 | 0.01 |
| 1433 | 352.7 | 18.831 | 0.86 | 0.86 | 0.94 | 0.87 | 0.00 | 0.00 | 0.01 |
| 1472 | 370.5 | 18.923 | 0.85 | 0.87 | 0.94 | 0.86 | 0.00 | 0.00 | 0.00 |
| 1512 | 372.2 | 18.911 | 0.85 | 0.87 | 0.94 | 0.86 | 0.00 | 0.01 | 0.01 |
| 1552 | 386.4 | 18.931 | 0.85 | 0.89 | 0.95 | 0.86 | 0.00 | 0.00 | 0.00 |
| 1592 | 399.2 | 19.105 | 0.84 | 0.87 | 0.93 | 0.85 | 0.00 | 0.01 | 0.01 |
| 1631 | 406.7 | 19.276 | 0.84 | 0.86 | 0.92 | 0.85 | 0.00 | 0.01 | 0.00 |
| 1671 | 416.8 | 19.183 | 0.83 | 0.85 | 0.92 | 0.84 | 0.00 | 0.01 | 0.01 |
| 1711 | 455.6 | 19.305 | 0.82 | 0.82 | 0.90 | 0.82 | 0.00 | 0.01 | 0.01 |
| 1751 | 458.0 | 19.076 | 0.80 | 0.84 | 0.92 | 0.81 | 0.00 | 0.01 | 0.01 |
| 1791 | 467.0 | 19.145 | 0.80 | 0.85 | 0.93 | 0.82 | 0.01 | 0.01 | 0.01 |
| 1830 | 502.1 | 19.417 | 0.78 | 0.80 | 0.89 | 0.79 | 0.01 | 0.02 | 0.01 |
| 1870 | 524.0 | 19.492 | 0.75 | 0.79 | 0.90 | 0.77 | 0.01 | 0.02 | 0.02 |
| 1910 | 549.6 | 19.345 | 0.73 | 0.78 | 0.89 | 0.75 | 0.02 | 0.03 | 0.02 |
| 1950 | 558.0 | 19.537 | 0.74 | 0.78 | 0.88 | 0.76 | 0.01 | 0.03 | 0.03 |
| 1989 | 541.4 | 19.376 | 0.75 | 0.78 | 0.88 | 0.77 | 0.02 | 0.02 | 0.02 |
| 2029 | 546.7 | 19.502 | 0.72 | 0.78 | 0.89 | 0.74 | 0.01 | 0.02 | 0.03 |
| 2069 | 550.9 | 19.378 | 0.72 | 0.77 | 0.87 | 0.74 | 0.01 | 0.02 | 0.01 |
| 2109 | 570.3 | 19.447 | 0.72 | 0.77 | 0.88 | 0.74 | 0.01 | 0.02 | 0.02 |
| 2149 | 665.0 | 19.976 | 0.57 | 0.69 | 0.84 | 0.61 | 0.49 | 0.07 | 0.06 |
| 2188 | 715.1 | 19.839 | 0.56 | 0.63 | 0.83 | 0.59 | 0.67 | 0.08 | 0.05 |
| 2228 | 720.9 | 20.158 | 0.36 | 0.51 | 0.73 | 0.41 | 1.12 | 0.52 | 0.23 |
| 2268 | 798.3 | 20.410 | 0.06 | 0.14 | 0.40 | 0.10 | 4.01 | 3.46 | 1.59 |
| 2308 | 824.6 | 20.372 | 0.00 | 0.03 | 0.14 | 0.02 | 7.20 | 4.00 | 4.05 |
| 2347 | 865.3 | 20.668 | 0.04 | -0.03 | 0.02 | 0.03 | 8.12 | 5.39 | 5.15 |
| 2387 | 874.6 | 20.695 | 0.03 | -0.01 | 0.16 | 0.04 | 8.86 | 6.20 | 9.13 |
| 2427 | 895.1 | 20.564 | 0.03 | 0.02 | 0.10 | 0.03 | 13.61 | 11.14 | 9.76 |
| 2467 | 955.6 | 21.223 | 0.03 | 0.00 | 0.04 | 0.03 | 15.79 | 14.65 | 7.89 |

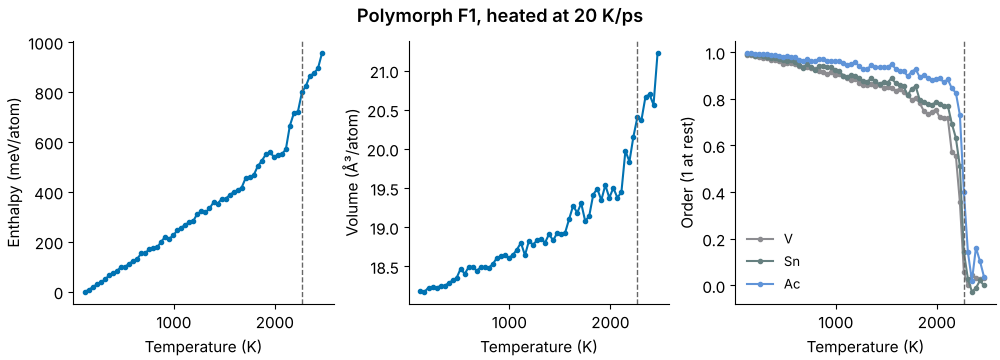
The enthalpy (from the first point), volume and each element's order as polymorph F1 is heated at 20 K/ps in the learned potential PET-OMat. The dashed line, at 2268 K, is where the order's mean over the atoms falls under 0.25 for good.

Heated at 20 K/ps, the crystal lost its order at about 2268 K and flowed from there. A perfect crystal with no surface superheats at this rate, so it would melt below where it flowed.



## The crystal beside its own melt

A second copy of the box was melted, and cooled to 1630 K. That melt and the crystal were each followed there for 4 ps at zero pressure. The enthalpy is from the crystal at rest. Errors are from five blocks, and are doubled, since blocks so short are correlated.

|  | Enthalpy (meV/atom) | V (Å³/atom) |
| --- | --- | --- |
| Crystal | 467.0 ± 5.3 | 19.123 ± 0.149 |
| Melt | 676.3 ± 18.9 | 19.988 ± 0.137 |

So the heat of melting at that temperature is 676.3 − 467.0 = 209 ± 20 meV per atom, and the volume changes by 19.988/19.123 − 1 = 5%. A melt that is thick at that temperature may not have had time to settle, which those errors leave out.

A surface takes away the barrier to melting, so such a melt was stacked on a slab of the crystal 27.5 Å thick, cut across the c axis where that leaves the least dipole. That gave 324 atoms, 43.1 Å long, with two interfaces of 152 Å². Copies settled for 2 ps at each temperature and then ran for 20 ps at zero pressure. Melting takes up heat and freezing gives it out, so the enthalpy shows which side grows. The table has it in meV per atom, from the mean of each run's first three values.

| Time (ps) | 1290 K | 1450 K | 1620 K | 1780 K | 1940 K | 2100 K |
| --- | --- | --- | --- | --- | --- | --- |
| 0.5 | 0.7 | -1.4 | -10.8 | 2.0 | -15.9 | 26.1 |
| 1.5 | 4.7 | 6.4 | 1.1 | -18.2 | -8.6 | 6.2 |
| 2.5 | -5.4 | -5.1 | 9.7 | 16.2 | 24.5 | -32.3 |
| 3.5 | -11.7 | -6.4 | 8.7 | 15.7 | -22.9 | 2.0 |
| 4.5 | -6.6 | 3.5 | -9.5 | 11.3 | -10.8 | 18.4 |
| 5.5 | -16.5 | -20.4 | -15.3 | -3.1 | -19.1 | 14.6 |
| 6.5 | -4.6 | -9.1 | -19.6 | 6.2 | 5.0 | 36.5 |
| 7.5 | -12.9 | -1.6 | -4.8 | 17.8 | 12.9 | 57.5 |
| 8.5 | -25.0 | 11.5 | -2.3 | 9.8 | 10.9 | 69.1 |
| 9.5 | -15.5 | -4.0 | 8.4 | 13.8 | 6.0 | 68.2 |
| 10.5 | -17.0 | -0.5 | -1.0 | 24.2 | 10.1 | 90.1 |
| 11.5 | -22.5 | -14.1 | 4.4 | 26.1 | 42.5 | 95.4 |
| 12.5 | -12.5 | -9.1 | 8.4 | 38.1 | 7.5 | 86.3 |
| 13.5 | -3.6 | -3.6 | -16.8 | 8.2 | 20.3 | 125.8 |
| 14.5 | -20.4 | -8.8 | -17.2 | 5.0 | 22.5 | 118.6 |
| 15.5 | -18.4 | -8.9 | 4.9 | 9.0 | 18.4 | 83.9 |
| 16.5 | -18.1 | -18.3 | -5.0 | 21.4 | 42.5 | 80.7 |
| 17.5 | -17.6 | -29.7 | -5.7 | 31.7 | 64.9 | 88.8 |
| 18.5 | -16.5 | -25.9 | -17.7 | 28.8 | 42.4 | 71.0 |
| 19.5 | -20.1 | -27.5 | -4.4 | 56.6 | 67.3 | 71.1 |

The mean of the last three values, over the heat of melting of 209 meV per atom, is the run's rise, which is about the share of the box that melted between those times. It misses what melted sooner, so it can be small in a hot run whose slab has gone. Its error is from the scatter between successive values, taken 1.6 times since they are correlated. The table also gives the share of each element's atoms in the slab that ended within 1.5 Å of where they began, and the share of the melt's atoms within 0.7 Å of the crystal's lattice, carried on beyond its faces, at the start and at the end. A run melts if its rise is over 6% and over twice its error. If instead no element kept 30% of its places, its slab counts as gone, by melting while it settled, provided that a colder run melted. Otherwise it has only left its places, as sliding would do too. It grows if half the melt ends on the lattice, or if the enthalpy fell by 6% and the share on the lattice rose by 10 points, since a cold melt also gives out heat by relaxing.

| T (K) | Rise (%) | V kept (%) | Sn kept (%) | Ac kept (%) | Melt on the lattice (%) | Verdict |
| --- | --- | --- | --- | --- | --- | --- |
| 1290 | -9 ± 4 | 99 | 94 | 100 | 10 to 4 | steady |
| 1450 | -13 ± 4 | 100 | 92 | 100 | 5 to 10 | steady |
| 1620 | -4 ± 5 | 93 | 75 | 94 | 8 to 6 | steady |
| 1780 | 19 ± 7 | 80 | 67 | 56 | 9 to 6 | melts |
| 1940 | 28 ± 9 | 7 | 19 | 33 | 15 to 4 | melts |
| 2100 | 37 ± 9 | 2 | 3 | 0 | 10 to 6 | melts |

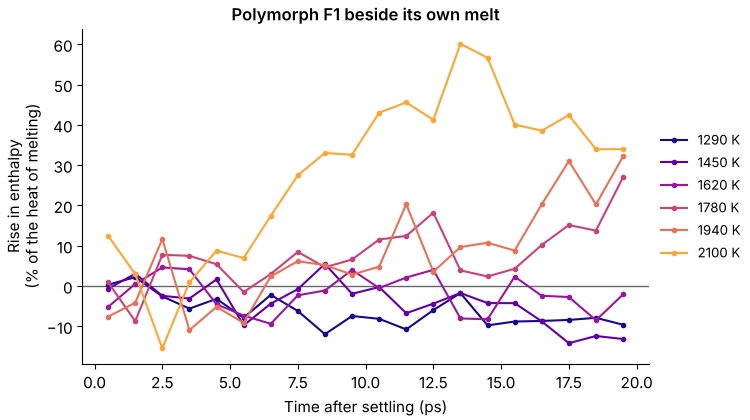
The enthalpy of a box of polymorph F1 and its melt against time, at 6 temperatures, from each run's start and as a share of the heat of melting. A rising line is melting, and a falling one is growth or a relaxing melt. A level line is a slab that neither melts nor grows, or one that has already gone.

Beside its own melt it melted from 1780 K, and at 1620 K did not clearly melt in 20 ps. It was never seen to grow, so the melting point may be well below 1780 K, and below runs in which the slab stood. A complex crystal grows far more slowly than it melts, and a slab this thin can melt a little below the bulk. This is melting to a liquid of the same composition, and a real sample may first split into other compounds, which takes longer than any of these runs.

## Runs at fixed temperatures

Independent runs began from the crystal at rest. Each settled for 5 ps and was measured for 10 ps at zero pressure, and then ran for 10 ps in its mean cell with a weak thermostat, so that the vibrations are undisturbed. The temperatures were chosen from the runs above. The enthalpy is measured from the crystal at rest, and errors are from five blocks, taken 1.5 times since blocks so short are correlated.

| T set (K) | T found (K) | Enthalpy (meV/atom) | V (Å³/atom) | a (Å) | b (Å) | c (Å) | α (°) | β (°) | γ (°) |
| --- | --- | --- | --- | --- | --- | --- | --- | --- | --- |
| 300 | 299 | 78.1 ± 2.8 | 18.260 ± 0.020 | 4.367 ± 0.011 | 4.375 ± 0.013 | 13.234 ± 0.029 | 90.00 ± 0.14 | 90.03 ± 0.10 | 119.92 ± 0.21 |
| 650 | 644 | 170.3 ± 3.7 | 18.434 ± 0.029 | 4.362 ± 0.020 | 4.394 ± 0.016 | 13.338 ± 0.047 | 89.99 ± 0.21 | 90.01 ± 0.32 | 120.07 ± 0.17 |
| 975 | 933 | 249.4 ± 5.1 | 18.581 ± 0.049 | 4.378 ± 0.013 | 4.394 ± 0.024 | 13.380 ± 0.055 | 90.10 ± 0.33 | 90.12 ± 0.35 | 119.93 ± 0.27 |
| 1300 | 1300 | 356.0 ± 11.5 | 18.826 ± 0.053 | 4.385 ± 0.019 | 4.432 ± 0.008 | 13.568 ± 0.071 | 90.39 ± 0.46 | 88.97 ± 0.26 | 121.00 ± 0.43 |
| 1650 | 1590 | 443.3 ± 14.5 | 19.059 ± 0.046 | 4.391 ± 0.019 | 4.417 ± 0.027 | 13.567 ± 0.079 | 90.07 ± 0.43 | 90.00 ± 0.35 | 119.55 ± 0.65 |

A run that is still changing shows a drift. These are successive tenths of each measured stretch, as the enthalpy in meV per atom and V in Å³ per atom.

| Tenth | 300 K | 650 K | 975 K | 1300 K | 1650 K |
| --- | --- | --- | --- | --- | --- |
| 1 | 79.0, 18.259 | 179.9, 18.468 | 238.7, 18.517 | 374.3, 18.793 | 500.6, 19.156 |
| 2 | 74.2, 18.180 | 173.7, 18.392 | 235.3, 18.509 | 383.2, 18.879 | 436.2, 19.118 |
| 3 | 75.4, 18.315 | 169.2, 18.471 | 246.1, 18.531 | 360.7, 18.795 | 420.1, 18.947 |
| 4 | 79.7, 18.253 | 158.1, 18.459 | 262.1, 18.631 | 362.8, 18.970 | 425.5, 19.056 |
| 5 | 84.0, 18.314 | 170.5, 18.415 | 251.2, 18.628 | 358.0, 18.860 | 425.8, 19.084 |
| 6 | 84.5, 18.220 | 171.7, 18.511 | 254.9, 18.698 | 358.7, 18.843 | 429.6, 19.072 |
| 7 | 81.3, 18.216 | 175.8, 18.545 | 242.8, 18.763 | 355.3, 18.818 | 442.0, 19.107 |
| 8 | 78.4, 18.263 | 173.6, 18.424 | 248.5, 18.476 | 343.4, 18.608 | 422.0, 18.825 |
| 9 | 72.7, 18.228 | 165.7, 18.302 | 256.0, 18.573 | 338.2, 18.832 | 452.5, 19.081 |
| 10 | 72.6, 18.357 | 166.0, 18.315 | 256.6, 18.491 | 332.4, 18.808 | 464.3, 19.014 |

Straight lines were put through the runs at 300, 650, 975, 1300 and 1650 K. They take the two coldest runs, and further ones for as long as the framework stands, no element diffuses and the relaxed frame stays within 3 meV per atom of the coldest's (below). A line's slope is Σ (T − T̄) y / Σ (T − T̄)², where T is the temperature found and Σ (T − T̄)² = 1049775 K². With y = ln V, the volume's expansion is 34.594/1049775 = 33 ± 2 × 10⁻⁶/K. The same for a, b and c gives 5 ± 4, 9 ± 4 and 21 ± 4 × 10⁻⁶/K. With y the enthalpy in meV, the heat capacity is 296988/1049775 = 0.2829 meV/K per atom, or 3.28 ± 0.11 k. The errors are from the blocks' errors, or from the points' scatter about the line where that is larger. These are means over that range with classical nuclei, and a classical harmonic crystal has exactly 3 k.

## Whether it survives

The last frame of each run was relaxed at 0 K, cell and all. A crystal that only vibrated returns to its starting energy, one that gathered defects ends above it, and an end below it is a lower structure or distortion that this box can hold. The framework counts as standing if the order's mean over the atoms is over 0.2 and some element's is over 0.3.

| T (K) | V order | Sn order | Ac order | Mean order | Relaxed energy (meV/atom) | Relaxed V (Å³/atom) | Atoms off their sites |
| --- | --- | --- | --- | --- | --- | --- | --- |
| 300 | 0.97 | 0.98 | 0.99 | 0.97 | 0.0 | 18.096 | 0 |
| 650 | 0.94 | 0.95 | 0.97 | 0.94 | 0.0 | 18.096 | 0 |
| 975 | 0.91 | 0.92 | 0.96 | 0.92 | 0.0 | 18.095 | 0 |
| 1300 | 0.88 | 0.89 | 0.94 | 0.88 | 0.0 | 18.095 | 0 |
| 1650 | 0.80 | 0.82 | 0.92 | 0.81 | 0.0 | 18.095 | 0 |

The framework stood for 25 ps at 300, 650, 975, 1300 and 1650 K. Relaxed at 0 K, the last frame from 300, 650, 975, 1300 and 1650 K returned to the starting structure. No element's own diffusion was resolved while the framework stood.

## Thermal motion

The atoms' paths were followed over the last 20 ps of each run.

The mean squared displacement of V, in Å²:

| Time (ps) | 300 K | 650 K | 975 K | 1300 K | 1650 K |
| --- | --- | --- | --- | --- | --- |
| 0.05 | 0.028 | 0.060 | 0.088 | 0.123 | 0.161 |
| 0.10 | 0.044 | 0.100 | 0.153 | 0.222 | 0.309 |
| 0.15 | 0.034 | 0.078 | 0.125 | 0.188 | 0.282 |
| 0.20 | 0.037 | 0.082 | 0.127 | 0.188 | 0.273 |
| 0.31 | 0.034 | 0.082 | 0.124 | 0.186 | 0.283 |
| 0.51 | 0.034 | 0.077 | 0.119 | 0.170 | 0.246 |
| 0.82 | 0.032 | 0.076 | 0.116 | 0.173 | 0.252 |
| 1.27 | 0.035 | 0.073 | 0.115 | 0.167 | 0.251 |
| 1.99 | 0.036 | 0.081 | 0.125 | 0.180 | 0.253 |
| 3.01 | 0.031 | 0.076 | 0.114 | 0.166 | 0.244 |
| 3.98 | 0.028 | 0.077 | 0.117 | 0.165 | 0.257 |
| 5.00 | 0.033 | 0.075 | 0.120 | 0.179 | 0.250 |
| 6.02 | 0.034 | 0.080 | 0.113 | 0.170 | 0.256 |
| 6.99 | 0.032 | 0.074 | 0.116 | 0.175 | 0.242 |
| 8.01 | 0.030 | 0.078 | 0.121 | 0.168 | 0.265 |

The mean squared displacement of Sn, in Å²:

| Time (ps) | 300 K | 650 K | 975 K | 1300 K | 1650 K |
| --- | --- | --- | --- | --- | --- |
| 0.05 | 0.015 | 0.033 | 0.049 | 0.063 | 0.084 |
| 0.10 | 0.042 | 0.095 | 0.140 | 0.182 | 0.249 |
| 0.15 | 0.060 | 0.137 | 0.205 | 0.271 | 0.380 |
| 0.20 | 0.062 | 0.150 | 0.224 | 0.304 | 0.447 |
| 0.31 | 0.052 | 0.135 | 0.193 | 0.284 | 0.461 |
| 0.51 | 0.041 | 0.105 | 0.172 | 0.241 | 0.392 |
| 0.82 | 0.047 | 0.111 | 0.154 | 0.221 | 0.319 |
| 1.27 | 0.044 | 0.104 | 0.169 | 0.230 | 0.376 |
| 1.99 | 0.052 | 0.130 | 0.204 | 0.245 | 0.371 |
| 3.01 | 0.039 | 0.093 | 0.149 | 0.220 | 0.360 |
| 3.98 | 0.039 | 0.112 | 0.168 | 0.213 | 0.352 |
| 5.00 | 0.043 | 0.105 | 0.180 | 0.231 | 0.368 |
| 6.02 | 0.046 | 0.110 | 0.149 | 0.234 | 0.358 |
| 6.99 | 0.043 | 0.114 | 0.155 | 0.235 | 0.358 |
| 8.01 | 0.043 | 0.108 | 0.190 | 0.236 | 0.342 |

The mean squared displacement of Ac, in Å²:

| Time (ps) | 300 K | 650 K | 975 K | 1300 K | 1650 K |
| --- | --- | --- | --- | --- | --- |
| 0.05 | 0.010 | 0.021 | 0.028 | 0.037 | 0.049 |
| 0.10 | 0.035 | 0.074 | 0.096 | 0.128 | 0.168 |
| 0.15 | 0.063 | 0.137 | 0.175 | 0.235 | 0.311 |
| 0.20 | 0.085 | 0.188 | 0.236 | 0.323 | 0.433 |
| 0.31 | 0.092 | 0.222 | 0.274 | 0.385 | 0.545 |
| 0.51 | 0.040 | 0.105 | 0.168 | 0.255 | 0.428 |
| 0.82 | 0.066 | 0.147 | 0.164 | 0.230 | 0.283 |
| 1.27 | 0.055 | 0.127 | 0.180 | 0.234 | 0.375 |
| 1.99 | 0.066 | 0.170 | 0.230 | 0.276 | 0.370 |
| 3.01 | 0.048 | 0.099 | 0.126 | 0.239 | 0.372 |
| 3.98 | 0.061 | 0.144 | 0.160 | 0.234 | 0.357 |
| 5.00 | 0.058 | 0.143 | 0.205 | 0.272 | 0.373 |
| 6.02 | 0.052 | 0.135 | 0.154 | 0.230 | 0.341 |
| 6.99 | 0.055 | 0.138 | 0.141 | 0.243 | 0.388 |
| 8.01 | 0.052 | 0.126 | 0.195 | 0.262 | 0.390 |

U is the variance of an atom's position along one direction, for the atoms that kept to one site, with their mean position over each picosecond within 1 Å of it, and B = 8π²U is the thermal factor that diffraction would measure. Their errors are from the scatter among copies of one site, and from how far the run was off its temperature, and are doubled, since the copies don't move independently. The counts and the furthest move compare an atom's mean position in the last picosecond with that in the first, so they leave out vibration and fast turning. D is a sixth of the slope of the mean squared displacement, between a tenth and four tenths of the run. It is resolved if it's over three times its error, from resampling the atoms, and ten atoms went beyond 2 Å, or if it's over twice its error and five went beyond 6 Å. The element then diffuses if two went beyond 6 Å, and otherwise D is an upper limit. Short of that, it changes place if any atom went beyond 2 Å, and strays if over a quarter of its atoms didn't keep to one site. Otherwise it vibrates, off its site if half its atoms ended over 0.5 Å from any.

| T (K) | Element | Atoms | Kept one site | Median from a site (Å) | U (Å²) | B (Å²) | Over 2 Å | Over 6 Å | Furthest (Å) | D (cm²/s) | Verdict |
| --- | --- | --- | --- | --- | --- | --- | --- | --- | --- | --- | --- |
| 300 | V | 81 | 81 | 0.01 | 0.0054 ± 0.0001 | 0.43 ± 0.01 | 0 | 0 | 0.0 | not resolved | vibrates |
| 300 | Sn | 18 | 18 | 0.02 | 0.0072 ± 0.0003 | 0.57 ± 0.02 | 0 | 0 | 0.1 | not resolved | vibrates |
| 300 | Ac | 9 | 9 | 0.02 | 0.0092 ± 0.0007 | 0.73 ± 0.06 | 0 | 0 | 0.1 | not resolved | vibrates |
| 650 | V | 81 | 81 | 0.02 | 0.0124 ± 0.0003 | 0.98 ± 0.02 | 0 | 0 | 0.1 | not resolved | vibrates |
| 650 | Sn | 18 | 18 | 0.03 | 0.0177 ± 0.0010 | 1.40 ± 0.08 | 0 | 0 | 0.1 | not resolved | vibrates |
| 650 | Ac | 9 | 9 | 0.04 | 0.0216 ± 0.0023 | 1.71 ± 0.18 | 0 | 0 | 0.1 | not resolved | vibrates |
| 975 | V | 81 | 81 | 0.03 | 0.0191 ± 0.0017 | 1.51 ± 0.13 | 0 | 0 | 0.1 | not resolved | vibrates |
| 975 | Sn | 18 | 18 | 0.05 | 0.0267 ± 0.0028 | 2.11 ± 0.22 | 0 | 0 | 0.1 | not resolved | vibrates |
| 975 | Ac | 9 | 9 | 0.04 | 0.0286 ± 0.0033 | 2.26 ± 0.26 | 0 | 0 | 0.1 | not resolved | vibrates |
| 1300 | V | 81 | 81 | 0.04 | 0.0285 ± 0.0004 | 2.25 ± 0.03 | 0 | 0 | 0.1 | not resolved | vibrates |
| 1300 | Sn | 18 | 18 | 0.07 | 0.0380 ± 0.0011 | 3.00 ± 0.09 | 0 | 0 | 0.2 | not resolved | vibrates |
| 1300 | Ac | 9 | 9 | 0.08 | 0.0410 ± 0.0035 | 3.24 ± 0.27 | 0 | 0 | 0.1 | not resolved | vibrates |
| 1650 | V | 81 | 81 | 0.06 | 0.0424 ± 0.0032 | 3.34 ± 0.25 | 0 | 0 | 0.4 | not resolved | vibrates |
| 1650 | Sn | 18 | 18 | 0.12 | 0.0596 ± 0.0051 | 4.71 ± 0.40 | 0 | 0 | 0.3 | not resolved | vibrates |
| 1650 | Ac | 9 | 9 | 0.11 | 0.0606 ± 0.0063 | 4.79 ± 0.50 | 0 | 0 | 0.3 | not resolved | vibrates |

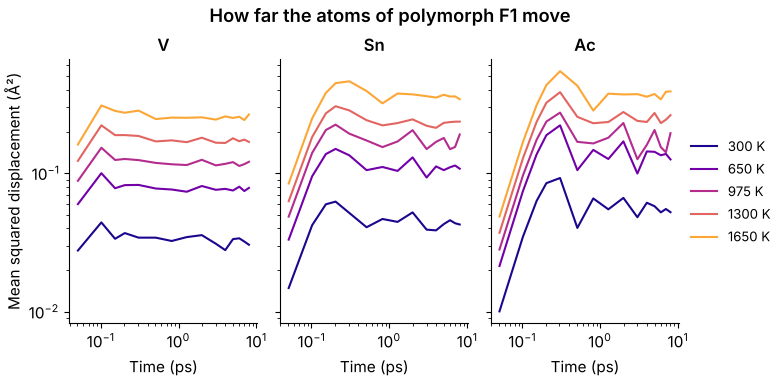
Each element's mean squared displacement against time in polymorph F1, with no defects put in. A level line is bounded motion, such as vibration or a group's turning, and one that keeps rising is hopping, diffusion or the sliding of layers or chains.

## Radial distributions

g(r) is the density of one element's atoms at a distance r from another's, over their mean density. It was gathered in the mean cell in steps of 0.05 Å, and is printed in steps of 0.1 Å from the first that isn't empty.

At 300 K:

| r (Å) | V–V | V–Sn | V–Ac | Sn–Sn | Sn–Ac | Ac–Ac |
| --- | --- | --- | --- | --- | --- | --- |
| 2.15 | 0.09 | 0 | 0 | 0 | 0 | 0 |
| 2.25 | 0.68 | 0 | 0 | 0 | 0 | 0 |
| 2.35 | 1.05 | 0 | 0 | 0 | 0 | 0 |
| 2.45 | 1.97 | 0 | 0 | 0 | 0 | 0 |
| 2.55 | 4.95 | 0.04 | 0 | 0 | 0 | 0 |
| 2.65 | 6.18 | 1.36 | 0 | 0 | 0 | 0 |
| 2.75 | 3.63 | 4.49 | 0 | 0 | 0 | 0 |
| 2.85 | 1.93 | 3.40 | 0 | 0 | 0 | 0 |
| 2.95 | 3.44 | 1.84 | 0 | 0 | 0 | 0 |
| 3.05 | 3.54 | 2.19 | 0 | 0 | 0 | 0 |
| 3.15 | 1.39 | 1.84 | 0 | 0 | 0.81 | 0 |
| 3.25 | 0.24 | 0.73 | 0 | 0 | 8.18 | 0 |
| 3.35 | 0.02 | 0.15 | 0 | 0 | 17.38 | 0 |
| 3.45 | 0 | 0.03 | 0 | 0 | 13.71 | 0 |
| 3.55 | 0 | 0 | 0 | 0 | 4.73 | 0 |
| 3.65 | 0 | 0 | 0.01 | 0 | 0.73 | 0 |
| 3.75 | 0.01 | 0 | 0.08 | 0 | 0.08 | 0 |
| 3.85 | 0.16 | 0 | 0.24 | 0 | 0 | 0 |
| 3.95 | 0.55 | 0 | 0.80 | 0.07 | 0 | 0 |
| 4.05 | 0.92 | 0 | 1.12 | 0.38 | 0 | 0.66 |
| 4.15 | 1.26 | 0.16 | 1.64 | 2.10 | 0 | 4.11 |
| 4.25 | 1.90 | 0.87 | 1.72 | 5.87 | 0 | 12.30 |
| 4.35 | 2.69 | 1.28 | 1.69 | 7.72 | 0 | 15.15 |
| 4.45 | 1.84 | 0.64 | 0.97 | 7.07 | 0 | 13.43 |
| 4.55 | 0.72 | 0.12 | 0.34 | 2.99 | 0 | 7.14 |
| 4.65 | 0.55 | 0.01 | 0.07 | 1.03 | 0 | 1.66 |
| 4.75 | 0.82 | 0.01 | 0.02 | 0.16 | 0 | 0.27 |
| 4.85 | 1.54 | 0.20 | 0 | 0.02 | 0 | 0 |
| 4.95 | 2.85 | 1.06 | 0 | 0.44 | 0 | 0 |
| 5.05 | 3.51 | 2.40 | 0 | 1.96 | 0 | 0 |
| 5.15 | 2.95 | 3.10 | 0 | 3.81 | 0.12 | 0 |
| 5.25 | 1.90 | 2.51 | 0.03 | 2.77 | 0.86 | 0 |
| 5.35 | 1.21 | 1.41 | 0.23 | 0.75 | 2.19 | 0 |
| 5.45 | 0.51 | 0.67 | 0.59 | 0.05 | 4.09 | 0 |
| 5.55 | 0.11 | 0.25 | 1.20 | 0 | 4.72 | 0 |

At 650 K:

| r (Å) | V–V | V–Sn | V–Ac | Sn–Sn | Sn–Ac | Ac–Ac |
| --- | --- | --- | --- | --- | --- | --- |
| 2.05 | 0.01 | 0 | 0 | 0 | 0 | 0 |
| 2.15 | 0.20 | 0 | 0 | 0 | 0 | 0 |
| 2.25 | 0.55 | 0 | 0 | 0 | 0 | 0 |
| 2.35 | 1.31 | 0 | 0 | 0 | 0 | 0 |
| 2.45 | 2.48 | 0 | 0 | 0 | 0 | 0 |
| 2.55 | 4.54 | 0.28 | 0 | 0 | 0 | 0 |
| 2.65 | 4.92 | 1.71 | 0 | 0 | 0 | 0 |
| 2.75 | 4.00 | 3.46 | 0 | 0 | 0 | 0 |
| 2.85 | 2.81 | 3.25 | 0 | 0 | 0 | 0 |
| 2.95 | 2.93 | 2.49 | 0 | 0 | 0.04 | 0 |
| 3.05 | 2.76 | 1.86 | 0 | 0 | 0.50 | 0 |
| 3.15 | 1.68 | 1.48 | 0 | 0 | 2.83 | 0 |
| 3.25 | 0.74 | 0.87 | 0 | 0 | 8.35 | 0 |
| 3.35 | 0.22 | 0.43 | 0 | 0 | 13.09 | 0 |
| 3.45 | 0.05 | 0.19 | 0 | 0 | 11.13 | 0 |
| 3.55 | 0.01 | 0.03 | 0.01 | 0 | 6.14 | 0 |
| 3.65 | 0.01 | 0.02 | 0.09 | 0 | 2.72 | 0 |
| 3.75 | 0.08 | 0 | 0.18 | 0.03 | 0.75 | 0 |
| 3.85 | 0.21 | 0 | 0.46 | 0.26 | 0.16 | 0.21 |
| 3.95 | 0.51 | 0.01 | 0.56 | 0.75 | 0.08 | 1.00 |
| 4.05 | 0.85 | 0.05 | 1.14 | 1.69 | 0 | 3.33 |
| 4.15 | 1.38 | 0.28 | 1.37 | 2.70 | 0 | 7.07 |
| 4.25 | 1.88 | 0.59 | 1.40 | 4.91 | 0 | 8.50 |
| 4.35 | 2.10 | 0.93 | 1.28 | 5.03 | 0 | 10.92 |
| 4.45 | 1.73 | 0.67 | 1.07 | 5.25 | 0 | 10.06 |
| 4.55 | 1.07 | 0.34 | 0.62 | 3.68 | 0 | 7.72 |
| 4.65 | 0.81 | 0.17 | 0.33 | 2.00 | 0 | 3.84 |
| 4.75 | 0.98 | 0.17 | 0.11 | 1.08 | 0 | 1.67 |
| 4.85 | 1.69 | 0.54 | 0.04 | 0.52 | 0 | 0.73 |
| 4.95 | 2.51 | 1.12 | 0.02 | 1.10 | 0.06 | 0.19 |
| 5.05 | 2.95 | 1.91 | 0.01 | 1.47 | 0.28 | 0 |
| 5.15 | 2.83 | 2.45 | 0.02 | 2.33 | 0.88 | 0 |
| 5.25 | 1.99 | 2.23 | 0.10 | 2.26 | 1.26 | 0 |
| 5.35 | 1.34 | 1.60 | 0.19 | 1.38 | 2.32 | 0 |
| 5.45 | 0.73 | 0.97 | 0.60 | 0.75 | 2.80 | 0 |
| 5.55 | 0.32 | 0.52 | 1.01 | 0.15 | 3.24 | 0 |

At 975 K:

| r (Å) | V–V | V–Sn | V–Ac | Sn–Sn | Sn–Ac | Ac–Ac |
| --- | --- | --- | --- | --- | --- | --- |
| 2.05 | 0.03 | 0 | 0 | 0 | 0 | 0 |
| 2.15 | 0.21 | 0 | 0 | 0 | 0 | 0 |
| 2.25 | 0.72 | 0 | 0 | 0 | 0 | 0 |
| 2.35 | 1.39 | 0 | 0 | 0 | 0 | 0 |
| 2.45 | 2.85 | 0.06 | 0 | 0 | 0 | 0 |
| 2.55 | 4.02 | 0.46 | 0 | 0 | 0 | 0 |
| 2.65 | 4.41 | 1.76 | 0 | 0 | 0 | 0 |
| 2.75 | 3.93 | 2.92 | 0 | 0 | 0 | 0 |
| 2.85 | 3.22 | 3.21 | 0 | 0 | 0 | 0 |
| 2.95 | 2.81 | 2.50 | 0 | 0 | 0.36 | 0 |
| 3.05 | 2.48 | 1.88 | 0 | 0 | 1.43 | 0 |
| 3.15 | 1.77 | 1.40 | 0 | 0 | 4.15 | 0 |
| 3.25 | 0.90 | 0.81 | 0 | 0 | 8.95 | 0 |
| 3.35 | 0.39 | 0.58 | 0 | 0 | 9.10 | 0 |
| 3.45 | 0.11 | 0.21 | 0 | 0 | 9.42 | 0 |
| 3.55 | 0.05 | 0.16 | 0.01 | 0 | 6.58 | 0 |
| 3.65 | 0.06 | 0.06 | 0.07 | 0.18 | 3.50 | 0.12 |
| 3.75 | 0.09 | 0.04 | 0.25 | 0.14 | 1.66 | 0 |
| 3.85 | 0.26 | 0.02 | 0.38 | 0.64 | 0.67 | 0.74 |
| 3.95 | 0.52 | 0.03 | 0.73 | 1.03 | 0.15 | 1.31 |
| 4.05 | 0.87 | 0.13 | 1.11 | 1.51 | 0.05 | 4.03 |
| 4.15 | 1.36 | 0.28 | 1.22 | 3.04 | 0 | 5.94 |
| 4.25 | 1.82 | 0.53 | 1.30 | 3.92 | 0 | 8.39 |
| 4.35 | 1.79 | 0.65 | 1.27 | 4.56 | 0 | 9.23 |
| 4.45 | 1.63 | 0.63 | 1.03 | 4.72 | 0 | 10.04 |
| 4.55 | 1.18 | 0.45 | 0.64 | 3.16 | 0 | 6.85 |
| 4.65 | 1.05 | 0.29 | 0.37 | 2.72 | 0 | 4.53 |
| 4.75 | 1.22 | 0.36 | 0.21 | 1.42 | 0.05 | 2.38 |
| 4.85 | 1.66 | 0.68 | 0.11 | 1.24 | 0.10 | 1.41 |
| 4.95 | 2.32 | 1.17 | 0.03 | 1.13 | 0.24 | 0.45 |
| 5.05 | 2.66 | 1.71 | 0.01 | 1.65 | 0.60 | 0 |
| 5.15 | 2.64 | 1.97 | 0.04 | 1.84 | 0.89 | 0 |
| 5.25 | 2.02 | 1.97 | 0.13 | 1.75 | 1.30 | 0 |
| 5.35 | 1.44 | 1.54 | 0.27 | 1.46 | 1.82 | 0 |
| 5.45 | 0.87 | 1.16 | 0.63 | 0.93 | 2.49 | 0 |
| 5.55 | 0.48 | 0.73 | 0.87 | 0.36 | 2.51 | 0 |

At 1300 K:

| r (Å) | V–V | V–Sn | V–Ac | Sn–Sn | Sn–Ac | Ac–Ac |
| --- | --- | --- | --- | --- | --- | --- |
| 1.95 | 0.03 | 0 | 0 | 0 | 0 | 0 |
| 2.05 | 0.08 | 0 | 0 | 0 | 0 | 0 |
| 2.15 | 0.27 | 0 | 0 | 0 | 0 | 0 |
| 2.25 | 0.70 | 0 | 0 | 0 | 0 | 0 |
| 2.35 | 1.64 | 0 | 0 | 0 | 0 | 0 |
| 2.45 | 2.83 | 0.15 | 0 | 0 | 0 | 0 |
| 2.55 | 3.75 | 0.62 | 0 | 0 | 0 | 0 |
| 2.65 | 4.14 | 1.79 | 0 | 0 | 0 | 0 |
| 2.75 | 3.97 | 2.70 | 0 | 0 | 0 | 0 |
| 2.85 | 3.25 | 2.65 | 0 | 0 | 0 | 0 |
| 2.95 | 2.79 | 2.50 | 0 | 0 | 0.18 | 0 |
| 3.05 | 2.28 | 1.81 | 0 | 0 | 1.54 | 0 |
| 3.15 | 1.74 | 1.38 | 0 | 0 | 4.69 | 0 |
| 3.25 | 1.07 | 0.97 | 0 | 0 | 6.96 | 0 |
| 3.35 | 0.59 | 0.59 | 0 | 0.07 | 9.58 | 0 |
| 3.45 | 0.25 | 0.43 | 0.02 | 0 | 8.05 | 0.13 |
| 3.55 | 0.11 | 0.23 | 0.05 | 0.16 | 6.77 | 0 |
| 3.65 | 0.09 | 0.09 | 0.13 | 0.36 | 4.06 | 0.36 |
| 3.75 | 0.13 | 0.09 | 0.33 | 0.31 | 2.31 | 0.68 |
| 3.85 | 0.29 | 0.05 | 0.43 | 0.89 | 1.03 | 1.08 |
| 3.95 | 0.54 | 0.05 | 0.58 | 1.22 | 0.46 | 2.97 |
| 4.05 | 0.87 | 0.12 | 0.89 | 2.12 | 0.29 | 4.66 |
| 4.15 | 1.32 | 0.25 | 1.07 | 2.94 | 0.07 | 5.55 |
| 4.25 | 1.53 | 0.43 | 0.99 | 3.43 | 0 | 7.44 |
| 4.35 | 1.72 | 0.55 | 1.13 | 4.29 | 0 | 8.95 |
| 4.45 | 1.64 | 0.61 | 0.91 | 3.52 | 0 | 7.43 |
| 4.55 | 1.37 | 0.54 | 0.85 | 3.07 | 0.02 | 5.49 |
| 4.65 | 1.18 | 0.46 | 0.56 | 2.33 | 0.02 | 4.95 |
| 4.75 | 1.27 | 0.47 | 0.32 | 1.88 | 0.07 | 2.41 |
| 4.85 | 1.62 | 0.65 | 0.22 | 1.51 | 0.19 | 2.04 |
| 4.95 | 2.16 | 1.12 | 0.13 | 1.29 | 0.45 | 1.04 |
| 5.05 | 2.47 | 1.50 | 0.09 | 1.50 | 0.56 | 0.63 |
| 5.15 | 2.43 | 1.76 | 0.07 | 1.70 | 0.89 | 0.24 |
| 5.25 | 2.08 | 1.77 | 0.16 | 1.38 | 1.20 | 0.12 |
| 5.35 | 1.61 | 1.53 | 0.24 | 1.47 | 1.79 | 0.11 |
| 5.45 | 1.00 | 1.19 | 0.51 | 1.14 | 2.11 | 0 |
| 5.55 | 0.63 | 0.87 | 0.77 | 0.74 | 2.57 | 0 |

At 1650 K:

| r (Å) | V–V | V–Sn | V–Ac | Sn–Sn | Sn–Ac | Ac–Ac |
| --- | --- | --- | --- | --- | --- | --- |
| 1.95 | 0.04 | 0 | 0 | 0 | 0 | 0 |
| 2.05 | 0.11 | 0 | 0 | 0 | 0 | 0 |
| 2.15 | 0.45 | 0 | 0 | 0 | 0 | 0 |
| 2.25 | 0.95 | 0 | 0 | 0 | 0 | 0 |
| 2.35 | 2.04 | 0.03 | 0 | 0 | 0 | 0 |
| 2.45 | 2.71 | 0.25 | 0 | 0 | 0 | 0 |
| 2.55 | 3.32 | 0.77 | 0 | 0 | 0 | 0 |
| 2.65 | 3.46 | 1.66 | 0 | 0 | 0 | 0 |
| 2.75 | 3.77 | 2.39 | 0 | 0 | 0.05 | 0 |
| 2.85 | 3.18 | 2.77 | 0 | 0.05 | 0.35 | 0 |
| 2.95 | 2.69 | 2.35 | 0 | 0 | 0.84 | 0 |
| 3.05 | 2.23 | 1.76 | 0.01 | 0 | 2.65 | 0 |
| 3.15 | 1.69 | 1.27 | 0.01 | 0 | 4.89 | 0 |
| 3.25 | 1.24 | 0.97 | 0.02 | 0.04 | 7.21 | 0 |
| 3.35 | 0.79 | 0.64 | 0.05 | 0.04 | 7.60 | 0 |
| 3.45 | 0.47 | 0.45 | 0.11 | 0.20 | 6.71 | 0 |
| 3.55 | 0.29 | 0.30 | 0.10 | 0.45 | 5.91 | 0 |
| 3.65 | 0.22 | 0.18 | 0.19 | 0.49 | 4.01 | 0.60 |
| 3.75 | 0.27 | 0.15 | 0.38 | 0.43 | 2.36 | 0.80 |
| 3.85 | 0.42 | 0.09 | 0.53 | 0.96 | 1.72 | 2.07 |
| 3.95 | 0.60 | 0.16 | 0.70 | 1.14 | 1.04 | 3.31 |
| 4.05 | 0.86 | 0.18 | 0.96 | 2.19 | 0.52 | 3.05 |
| 4.15 | 1.08 | 0.26 | 0.89 | 2.61 | 0.31 | 5.83 |
| 4.25 | 1.32 | 0.39 | 0.87 | 2.78 | 0.16 | 6.81 |
| 4.35 | 1.46 | 0.45 | 0.85 | 2.83 | 0.09 | 6.93 |
| 4.45 | 1.54 | 0.57 | 0.84 | 3.64 | 0.10 | 5.64 |
| 4.55 | 1.48 | 0.58 | 0.59 | 2.76 | 0.06 | 5.08 |
| 4.65 | 1.43 | 0.56 | 0.57 | 3.13 | 0.11 | 5.10 |
| 4.75 | 1.52 | 0.68 | 0.37 | 2.14 | 0.22 | 4.74 |
| 4.85 | 1.70 | 0.75 | 0.33 | 1.84 | 0.41 | 2.69 |
| 4.95 | 1.86 | 1.04 | 0.23 | 1.77 | 0.46 | 1.91 |
| 5.05 | 2.08 | 1.25 | 0.19 | 1.64 | 0.79 | 0.77 |
| 5.15 | 2.06 | 1.42 | 0.21 | 1.65 | 0.84 | 0.31 |
| 5.25 | 1.92 | 1.59 | 0.27 | 1.41 | 1.32 | 0.23 |
| 5.35 | 1.63 | 1.34 | 0.40 | 1.20 | 1.43 | 0.28 |
| 5.45 | 1.21 | 1.24 | 0.56 | 1.02 | 1.80 | 0 |
| 5.55 | 0.88 | 0.95 | 0.83 | 0.64 | 1.91 | 0 |
| 5.65 | 0.60 | 0.79 | 1.03 | 0.67 | 2.02 | 0 |

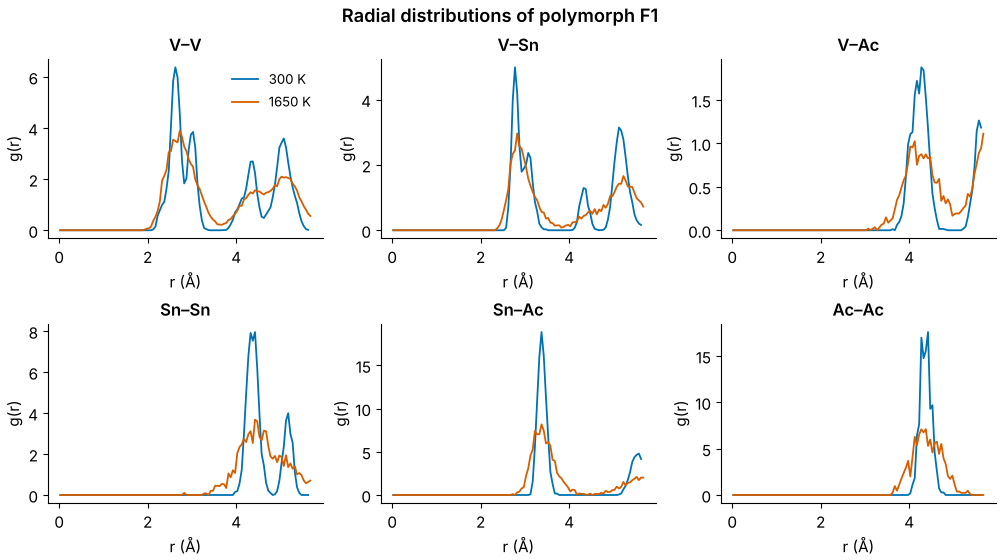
The radial distribution of each pair of elements in polymorph F1, at 300 and 1650 K.

The number of neighbours is the integral of 4πr²ρ g(r) out to the minimum after the first peak, on the finer steps. A peak under 0.8 doesn't count, and a pair is left out unless g(r), smoothed, then falls to under 1 and under 0.6 of the peak within the range gathered.

| T (K) | Pair | Peak (Å) | Height | Minimum (Å) | Of the second round the first | Of the first round the second |
| --- | --- | --- | --- | --- | --- | --- |
| 650 | V–V | 2.62 | 5.2 | 3.60 | 11.33 | 11.33 |
| 975 | V–V | 2.62 | 4.4 | 3.60 | 11.33 | 11.33 |
| 1300 | V–V | 2.68 | 4.3 | 3.65 | 11.36 | 11.36 |
| 1650 | V–V | 2.73 | 3.9 | 3.70 | 11.39 | 11.39 |
| 300 | V–Sn | 2.78 | 5.0 | 3.65 | 1.56 | 7.00 |
| 650 | V–Sn | 2.78 | 3.6 | 3.85 | 1.56 | 7.00 |
| 975 | V–Sn | 2.83 | 3.4 | 3.90 | 1.56 | 7.01 |
| 1300 | V–Sn | 2.78 | 2.9 | 3.95 | 1.56 | 7.02 |
| 1650 | V–Sn | 2.83 | 3.0 | 3.85 | 1.54 | 6.92 |
| 300 | V–Ac | 4.28 | 1.9 | 5.00 | 0.89 | 8.00 |
| 650 | V–Ac | 4.23 | 1.5 | 5.05 | 0.89 | 8.00 |
| 975 | V–Ac | 4.33 | 1.4 | 5.05 | 0.89 | 8.00 |
| 1300 | V–Ac | 4.17 | 1.1 | 5.10 | 0.89 | 8.02 |
| 1650 | V–Ac | 4.12 | 1.0 | 5.10 | 0.88 | 7.94 |
| 300 | Sn–Sn | 4.42 | 8.0 | 4.85 | 6.00 | 6.00 |
| 650 | Sn–Sn | 4.48 | 5.6 | 4.90 | 6.06 | 6.06 |
| 300 | Sn–Ac | 3.38 | 18.8 | 3.90 | 3.00 | 6.00 |
| 650 | Sn–Ac | 3.38 | 14.2 | 4.10 | 3.00 | 6.00 |
| 975 | Sn–Ac | 3.43 | 10.4 | 4.25 | 3.00 | 6.00 |
| 1300 | Sn–Ac | 3.38 | 9.7 | 4.35 | 3.00 | 6.00 |
| 1650 | Sn–Ac | 3.38 | 8.2 | 4.45 | 3.00 | 6.00 |
| 300 | Ac–Ac | 4.42 | 17.6 | 4.95 | 6.00 | 6.00 |
| 650 | Ac–Ac | 4.42 | 11.7 | 5.15 | 6.00 | 6.00 |
| 975 | Ac–Ac | 4.38 | 11.4 | 5.15 | 6.00 | 6.00 |
| 1650 | Ac–Ac | 4.38 | 7.1 | 5.55 | 6.00 | 6.00 |

## Vibrational spectra

Each element's spectrum is the power of the Fourier transform of its velocities, in overlapping windows of 4 ps, with the frequencies corrected for the time step. For comparison the 324 harmonic modes of the same box were found at 0 K by finite displacements, up to 9.2 THz, and none is imaginary beyond 0.3i THz. The difference between the two is from expansion and anharmonic motion.

The spectrum of V in 1/THz, smoothed by a Gaussian of σ = 0.15 THz, up to 10.4 THz and without the empty rows:

| THz | Harmonic | 300 K | 650 K | 975 K | 1300 K | 1650 K |
| --- | --- | --- | --- | --- | --- | --- |
| 0.12 | 0.012 | 0.000 | 0.000 | 0.000 | 0.000 | 0.000 |
| 0.38 | 0.001 | 0.000 | 0.000 | 0.000 | 0.000 | 0.001 |
| 0.62 | 0.000 | 0.000 | 0.000 | 0.001 | 0.001 | 0.002 |
| 0.88 | 0.000 | 0.001 | 0.001 | 0.002 | 0.003 | 0.006 |
| 1.12 | 0.001 | 0.004 | 0.007 | 0.007 | 0.008 | 0.013 |
| 1.38 | 0.008 | 0.011 | 0.015 | 0.013 | 0.018 | 0.025 |
| 1.62 | 0.015 | 0.020 | 0.027 | 0.027 | 0.032 | 0.042 |
| 1.88 | 0.030 | 0.029 | 0.033 | 0.038 | 0.040 | 0.058 |
| 2.12 | 0.030 | 0.041 | 0.038 | 0.045 | 0.047 | 0.068 |
| 2.38 | 0.054 | 0.060 | 0.060 | 0.060 | 0.059 | 0.072 |
| 2.62 | 0.073 | 0.072 | 0.076 | 0.082 | 0.071 | 0.079 |
| 2.88 | 0.074 | 0.062 | 0.074 | 0.091 | 0.083 | 0.082 |
| 3.12 | 0.033 | 0.064 | 0.073 | 0.091 | 0.078 | 0.083 |
| 3.38 | 0.064 | 0.068 | 0.062 | 0.074 | 0.066 | 0.100 |
| 3.62 | 0.048 | 0.044 | 0.050 | 0.060 | 0.082 | 0.129 |
| 3.88 | 0.020 | 0.053 | 0.071 | 0.091 | 0.127 | 0.160 |
| 4.12 | 0.089 | 0.107 | 0.118 | 0.136 | 0.170 | 0.188 |
| 4.38 | 0.182 | 0.140 | 0.152 | 0.170 | 0.190 | 0.211 |
| 4.62 | 0.160 | 0.144 | 0.172 | 0.193 | 0.203 | 0.219 |
| 4.88 | 0.145 | 0.178 | 0.219 | 0.211 | 0.220 | 0.206 |
| 5.12 | 0.253 | 0.232 | 0.245 | 0.221 | 0.212 | 0.195 |
| 5.38 | 0.238 | 0.213 | 0.223 | 0.207 | 0.180 | 0.199 |
| 5.62 | 0.104 | 0.174 | 0.200 | 0.194 | 0.177 | 0.206 |
| 5.88 | 0.165 | 0.218 | 0.211 | 0.209 | 0.211 | 0.204 |
| 6.12 | 0.283 | 0.276 | 0.250 | 0.231 | 0.248 | 0.204 |
| 6.38 | 0.198 | 0.291 | 0.273 | 0.245 | 0.268 | 0.204 |
| 6.62 | 0.253 | 0.284 | 0.273 | 0.236 | 0.241 | 0.187 |
| 6.88 | 0.296 | 0.252 | 0.236 | 0.200 | 0.196 | 0.175 |
| 7.12 | 0.297 | 0.194 | 0.183 | 0.186 | 0.173 | 0.161 |
| 7.38 | 0.148 | 0.167 | 0.158 | 0.172 | 0.152 | 0.130 |
| 7.62 | 0.158 | 0.153 | 0.121 | 0.129 | 0.126 | 0.094 |
| 7.88 | 0.199 | 0.102 | 0.084 | 0.104 | 0.092 | 0.064 |
| 8.12 | 0.050 | 0.081 | 0.088 | 0.087 | 0.056 | 0.043 |
| 8.38 | 0.018 | 0.098 | 0.080 | 0.055 | 0.032 | 0.031 |
| 8.62 | 0.082 | 0.083 | 0.042 | 0.029 | 0.021 | 0.023 |
| 8.88 | 0.131 | 0.039 | 0.016 | 0.016 | 0.015 | 0.018 |
| 9.12 | 0.066 | 0.013 | 0.009 | 0.011 | 0.012 | 0.015 |
| 9.38 | 0.010 | 0.005 | 0.007 | 0.009 | 0.011 | 0.013 |
| 9.62 | 0.000 | 0.003 | 0.006 | 0.008 | 0.009 | 0.011 |
| 9.88 | 0.000 | 0.002 | 0.006 | 0.007 | 0.008 | 0.009 |
| 10.12 | 0.000 | 0.002 | 0.005 | 0.005 | 0.007 | 0.008 |
| 10.38 | 0.000 | 0.002 | 0.004 | 0.005 | 0.006 | 0.007 |

The spectrum of Sn in 1/THz, smoothed by a Gaussian of σ = 0.15 THz, up to 10.4 THz and without the empty rows:

| THz | Harmonic | 300 K | 650 K | 975 K | 1300 K | 1650 K |
| --- | --- | --- | --- | --- | --- | --- |
| 0.12 | 0.028 | 0.000 | 0.000 | 0.000 | 0.001 | 0.001 |
| 0.38 | 0.002 | 0.000 | 0.001 | 0.001 | 0.002 | 0.005 |
| 0.62 | 0.000 | 0.001 | 0.002 | 0.004 | 0.009 | 0.016 |
| 0.88 | 0.000 | 0.007 | 0.015 | 0.019 | 0.037 | 0.057 |
| 1.12 | 0.011 | 0.060 | 0.083 | 0.075 | 0.097 | 0.128 |
| 1.38 | 0.103 | 0.145 | 0.177 | 0.133 | 0.174 | 0.196 |
| 1.62 | 0.152 | 0.191 | 0.225 | 0.178 | 0.238 | 0.235 |
| 1.88 | 0.187 | 0.170 | 0.187 | 0.187 | 0.228 | 0.244 |
| 2.12 | 0.115 | 0.168 | 0.145 | 0.171 | 0.205 | 0.247 |
| 2.38 | 0.179 | 0.206 | 0.205 | 0.217 | 0.247 | 0.264 |
| 2.62 | 0.198 | 0.269 | 0.299 | 0.337 | 0.305 | 0.291 |
| 2.88 | 0.315 | 0.297 | 0.344 | 0.403 | 0.350 | 0.295 |
| 3.12 | 0.225 | 0.356 | 0.380 | 0.432 | 0.328 | 0.271 |
| 3.38 | 0.479 | 0.398 | 0.355 | 0.376 | 0.238 | 0.226 |
| 3.62 | 0.453 | 0.252 | 0.229 | 0.215 | 0.184 | 0.199 |
| 3.88 | 0.120 | 0.189 | 0.180 | 0.162 | 0.208 | 0.208 |
| 4.12 | 0.277 | 0.282 | 0.216 | 0.173 | 0.216 | 0.188 |
| 4.38 | 0.402 | 0.251 | 0.183 | 0.151 | 0.168 | 0.142 |
| 4.62 | 0.135 | 0.115 | 0.109 | 0.113 | 0.117 | 0.108 |
| 4.88 | 0.035 | 0.059 | 0.095 | 0.092 | 0.088 | 0.089 |
| 5.12 | 0.052 | 0.071 | 0.093 | 0.078 | 0.066 | 0.076 |
| 5.38 | 0.080 | 0.072 | 0.062 | 0.057 | 0.047 | 0.068 |
| 5.62 | 0.036 | 0.046 | 0.036 | 0.039 | 0.042 | 0.061 |
| 5.88 | 0.024 | 0.034 | 0.030 | 0.038 | 0.049 | 0.054 |
| 6.12 | 0.025 | 0.041 | 0.041 | 0.045 | 0.056 | 0.053 |
| 6.38 | 0.035 | 0.053 | 0.057 | 0.053 | 0.060 | 0.051 |
| 6.62 | 0.052 | 0.055 | 0.063 | 0.056 | 0.057 | 0.041 |
| 6.88 | 0.055 | 0.047 | 0.055 | 0.049 | 0.044 | 0.031 |
| 7.12 | 0.065 | 0.040 | 0.039 | 0.039 | 0.030 | 0.027 |
| 7.38 | 0.038 | 0.038 | 0.026 | 0.027 | 0.020 | 0.023 |
| 7.62 | 0.043 | 0.032 | 0.014 | 0.017 | 0.015 | 0.019 |
| 7.88 | 0.034 | 0.015 | 0.009 | 0.012 | 0.012 | 0.015 |
| 8.12 | 0.004 | 0.007 | 0.008 | 0.010 | 0.009 | 0.010 |
| 8.38 | 0.000 | 0.007 | 0.007 | 0.007 | 0.007 | 0.007 |
| 8.62 | 0.002 | 0.006 | 0.004 | 0.005 | 0.005 | 0.007 |
| 8.88 | 0.005 | 0.004 | 0.002 | 0.003 | 0.004 | 0.005 |
| 9.12 | 0.004 | 0.002 | 0.002 | 0.002 | 0.004 | 0.004 |
| 9.38 | 0.001 | 0.001 | 0.002 | 0.002 | 0.003 | 0.004 |
| 9.62 | 0.000 | 0.001 | 0.001 | 0.002 | 0.003 | 0.003 |
| 9.88 | 0.000 | 0.001 | 0.001 | 0.002 | 0.002 | 0.003 |
| 10.12 | 0.000 | 0.001 | 0.001 | 0.001 | 0.002 | 0.002 |
| 10.38 | 0.000 | 0.001 | 0.001 | 0.001 | 0.002 | 0.002 |

The spectrum of Ac in 1/THz, smoothed by a Gaussian of σ = 0.15 THz, up to 10.4 THz and without the empty rows:

| THz | Harmonic | 300 K | 650 K | 975 K | 1300 K | 1650 K |
| --- | --- | --- | --- | --- | --- | --- |
| 0.12 | 0.053 | 0.000 | 0.000 | 0.001 | 0.001 | 0.003 |
| 0.38 | 0.003 | 0.001 | 0.002 | 0.003 | 0.006 | 0.010 |
| 0.62 | 0.000 | 0.002 | 0.006 | 0.010 | 0.022 | 0.038 |
| 0.88 | 0.000 | 0.022 | 0.042 | 0.056 | 0.102 | 0.153 |
| 1.12 | 0.049 | 0.193 | 0.260 | 0.239 | 0.300 | 0.367 |
| 1.38 | 0.453 | 0.522 | 0.607 | 0.453 | 0.603 | 0.560 |
| 1.62 | 0.780 | 0.813 | 0.839 | 0.638 | 0.798 | 0.531 |
| 1.88 | 0.956 | 0.694 | 0.609 | 0.532 | 0.550 | 0.351 |
| 2.12 | 0.259 | 0.309 | 0.207 | 0.230 | 0.246 | 0.301 |
| 2.38 | 0.082 | 0.237 | 0.169 | 0.237 | 0.269 | 0.375 |
| 2.62 | 0.305 | 0.356 | 0.295 | 0.400 | 0.332 | 0.382 |
| 2.88 | 0.399 | 0.299 | 0.291 | 0.382 | 0.286 | 0.287 |
| 3.12 | 0.126 | 0.180 | 0.228 | 0.305 | 0.182 | 0.198 |
| 3.38 | 0.155 | 0.149 | 0.190 | 0.239 | 0.091 | 0.126 |
| 3.62 | 0.201 | 0.095 | 0.098 | 0.104 | 0.045 | 0.073 |
| 3.88 | 0.044 | 0.034 | 0.037 | 0.036 | 0.035 | 0.054 |
| 4.12 | 0.017 | 0.027 | 0.034 | 0.028 | 0.032 | 0.042 |
| 4.38 | 0.042 | 0.025 | 0.028 | 0.023 | 0.026 | 0.031 |
| 4.62 | 0.012 | 0.012 | 0.014 | 0.017 | 0.018 | 0.027 |
| 4.88 | 0.001 | 0.005 | 0.009 | 0.014 | 0.012 | 0.021 |
| 5.12 | 0.001 | 0.004 | 0.007 | 0.011 | 0.008 | 0.014 |
| 5.38 | 0.001 | 0.003 | 0.005 | 0.008 | 0.006 | 0.009 |
| 5.62 | 0.001 | 0.002 | 0.003 | 0.006 | 0.004 | 0.007 |
| 5.88 | 0.000 | 0.001 | 0.003 | 0.004 | 0.004 | 0.005 |
| 6.12 | 0.000 | 0.001 | 0.002 | 0.003 | 0.003 | 0.005 |
| 6.38 | 0.000 | 0.001 | 0.002 | 0.003 | 0.003 | 0.004 |
| 6.62 | 0.001 | 0.001 | 0.002 | 0.002 | 0.002 | 0.004 |
| 6.88 | 0.001 | 0.001 | 0.001 | 0.002 | 0.002 | 0.003 |
| 7.12 | 0.001 | 0.001 | 0.001 | 0.001 | 0.001 | 0.002 |
| 7.38 | 0.000 | 0.000 | 0.001 | 0.001 | 0.001 | 0.002 |
| 7.62 | 0.000 | 0.000 | 0.000 | 0.001 | 0.001 | 0.001 |
| 7.88 | 0.000 | 0.000 | 0.000 | 0.001 | 0.001 | 0.001 |
| 8.12 | 0.000 | 0.000 | 0.000 | 0.000 | 0.000 | 0.001 |
| 8.38 | 0.000 | 0.000 | 0.000 | 0.000 | 0.000 | 0.001 |
| 8.62 | 0.000 | 0.000 | 0.000 | 0.000 | 0.000 | 0.001 |
| 8.88 | 0.000 | 0.000 | 0.000 | 0.000 | 0.000 | 0.001 |

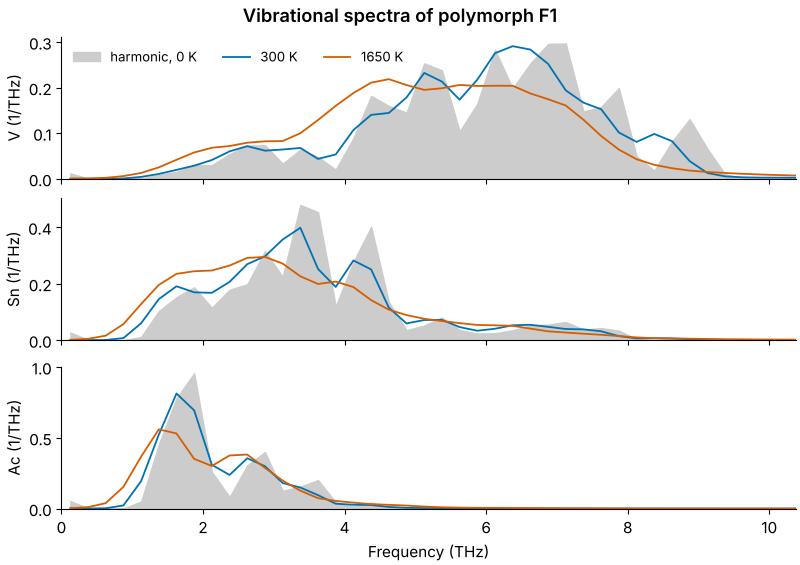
Each element's vibrational spectrum in polymorph F1, from its velocities at 300 and 1650 K, over the harmonic spectrum of the same box at 0 K (grey). Each curve has an area of 1.

Each element's mean frequency is the first moment of its spectrum before smoothing, from 0.2 THz to a quarter above the highest harmonic mode. Broad tails count in it, so it can rise while the peaks fall. The table has it in THz, with the error from the scatter between parts of the run, as a root mean square over the temperatures, and its change from the harmonic one.

| Element | Harmonic | 300 K | 650 K | 975 K | 1300 K | 1650 K |
| --- | --- | --- | --- | --- | --- | --- |
| V | 5.95 | 5.84 ± 0.04 (−1.9%) | 5.68 ± 0.04 (−4.5%) | 5.59 ± 0.04 (−6.0%) | 5.51 ± 0.04 (−7.4%) | 5.28 ± 0.04 (−11.3%) |
| Sn | 3.65 | 3.55 ± 0.05 (−2.7%) | 3.45 ± 0.05 (−5.4%) | 3.45 ± 0.05 (−5.6%) | 3.38 ± 0.05 (−7.5%) | 3.32 ± 0.05 (−9.1%) |
| Ac | 2.15 | 2.14 ± 0.04 (−0.7%) | 2.13 ± 0.04 (−0.9%) | 2.28 ± 0.04 (+5.8%) | 2.06 ± 0.04 (−4.1%) | 2.17 ± 0.04 (+0.8%) |
